# The electronic properties of each polymorph of MoXeO3

The nominal charges in MoXeO3 are Mo +4, Xe +2 and O -2. A search with a learned interatomic potential found its low states, of which a few were chosen to stand for the rest. The states were relaxed in DFT (VASP 6.6.1, r²SCAN+rVV10, PAW, a cutoff of 600 eV, no spin-orbit coupling and no U), keeping their symmetry. They were picked by the potential's energies, as the lowest states of the close polymorphs and of some unlike ones, so some low states are left out. The relaxations used a coarser k-mesh than the final energies and bands. Spins started parallel, so other magnetic orders weren't tried here. A structure is given by its space group, its conventional cell in Å and degrees, and one atom of each site, with its Wyckoff position and fractional coordinates. Wave vectors and meshes refer to the primitive cell that was calculated, which isn't always the one printed. An atom's neighbours are those within 1.2 times the distance of its nearest, with each distance scaled by the two atoms' covalent radii, and any within the sum of those radii.

The states, with their space group (at a looser tolerance than in the listed structures), their energy in meV per atom above the lowest in DFT and in the learned potential, their volume in Å³/atom, and their r²SCAN+rVV10 gap in eV:
S206 (an ordered state), P1: 0.0, +11.0, 21.18, 1.55 (3.44 in the hybrid)
S227 (an ordered state), P21/c: +1.5, +13.8, 22.05, 1.50 (3.37 in the hybrid)
S1 (an ordered state), P21/m: +3.6, 0.0, 21.45, 1.14 (3.00 in the hybrid)
S2 (an ordered state), P-1: +4.0, +0.7, 22.20, 1.17 (3.03 in the hybrid)
S4 (an ordered state), Cm: +4.2, +1.0, 21.54, 0.89 (2.73 in the hybrid)
S6 (an ordered state), P-1: +4.3, +1.4, 21.51, 0.81 (2.65 in the hybrid)
S7 (an ordered state), Pc: +4.3, +1.5, 21.51, 0.78 (2.61 in the hybrid)
S9 (an ordered state), P1: +4.6, +1.7, 22.23, 0.61 (2.44 in the hybrid)
S5 (an ordered state), P1: +5.0, +1.4, 22.32, 1.14 (3.01 in the hybrid)
S8 (an ordered state), P1: +5.3, +1.6, 22.14, 1.15 (3.01 in the hybrid)
S51 (an ordered state), P-1: +6.1, +3.7, 24.61, 1.50 (3.39 in the hybrid)
S63 (an ordered state), P1: +6.5, +4.2, 24.27, 1.47 (3.35 in the hybrid)
S62 (an ordered state of polymorph S51), P-1: +6.9, +4.2, 24.71, 1.45 (3.34 in the hybrid)
S69 (an ordered state), P1: +7.0, +4.5, 24.53, 1.45 (3.34 in the hybrid)
S112 (an ordered state), P1: +8.5, +6.0, 25.52, 1.56 (3.46 in the hybrid)
The hybrid's share of exact exchange is 1/ε∞. For S1, S112, S227, S51, S62, S2, S5, S63, S9, S69, S4, S6, S7 and S8 it was taken from another low structure's ε∞. Any other ordering takes its framework's.

The polymorphs in DFT, with the static energy of the lowest state calculated for each, in meV per atom above the lowest of all and then against the competing mixture:
S206: 0.0, +42.0
S227: +1.5, +43.5
S1: +3.6, +45.5
S2: +4.0, +45.9
S4: +4.2, +46.2
S6: +4.3, +46.3
S7: +4.3, +46.3
S9: +4.6, +46.6
S5: +5.0, +46.9
S8: +5.3, +47.3
S51: +6.1, +48.0
S63: +6.5, +48.4
S69: +7.0, +49.0
S112: +8.5, +50.5
Of the potential's leading polymorphs, S138 and S90 have no DFT result.
In static DFT MoXeO3 lies 42.0 meV/atom above MoO3 and Xe, which are DFT's lowest mixture of the solids that the potential put in a mixture at any temperature. With the potential's free energies shifted by DFT, the lowest polymorph with DFT and its free energy above the products in meV per atom are S227 at +41.5 at 100 K, S227 at +66.8 at 300 K, S112 at +92.6 at 450 K, S112 at +116.8 at 600 K and S112 at +164.7 at 900 K. On that basis, at 100 K MoXeO3 is unstable, and would split into MoO3 and Xe; at 300, 450, 600 and 900 K it is unstable, and would split into MoO3 and Xe gas.

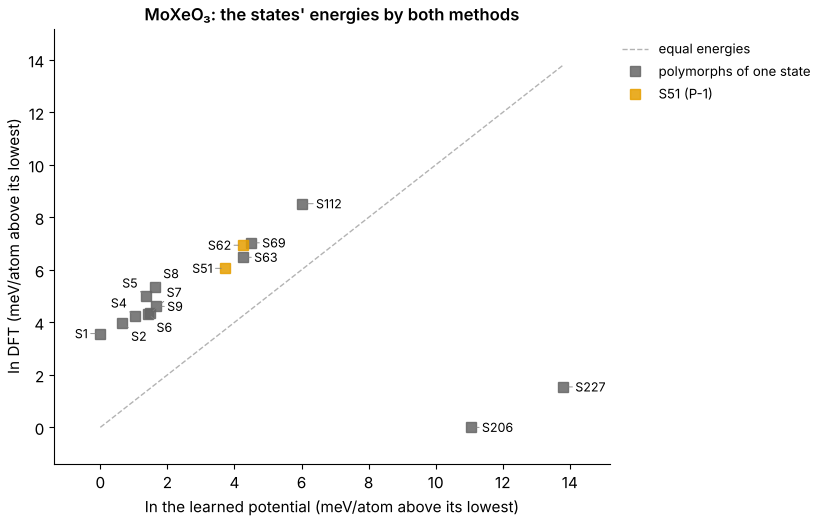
The static energies of the 15 states relaxed in r²SCAN+rVV10 against the learned potential's, by polymorph. DFT puts S206 lowest, and the potential's lowest of these, S1, 3.6 meV/atom above it. After a common shift the two differ by 5.0 meV/atom, as a root mean square.

## Each polymorph's properties

The polymorphs' properties are for static structures, with no thermal expansion and no shift of the gap by vibrations.

Polymorph S206, which is taken as one ordered structure:
volume: 21.18 Å³/atom
r²SCAN+rVV10 gap: 1.553 eV
r²SCAN+rVV10 direct gap: 1.597 eV
gap in the hybrid: 3.442 eV
mean inverse hole mass: 0.88 per electron mass
mean inverse electron mass: 0.17 per electron mass
framework's ε∞: 3.42

Polymorph S227, which is taken as one ordered structure:
volume: 22.05 Å³/atom
r²SCAN+rVV10 gap: 1.499 eV
r²SCAN+rVV10 direct gap: 1.499 eV
gap in the hybrid: 3.368 eV
mean inverse hole mass: 0.81 per electron mass
mean inverse electron mass: 1.05 per electron mass

Polymorph S1, which is taken as one ordered structure:
volume: 21.45 Å³/atom
r²SCAN+rVV10 gap: 1.143 eV
r²SCAN+rVV10 direct gap: 1.143 eV
gap in the hybrid: 2.996 eV
mean inverse hole mass: 0.79 per electron mass
mean inverse electron mass: 0.88 per electron mass

Polymorph S2, which is taken as one ordered structure:
volume: 22.20 Å³/atom
r²SCAN+rVV10 gap: 1.167 eV
r²SCAN+rVV10 direct gap: 1.167 eV
gap in the hybrid: 3.034 eV
mean inverse hole mass: 0.84 per electron mass
mean inverse electron mass: 0.87 per electron mass

Polymorph S4, which is taken as one ordered structure:
volume: 21.54 Å³/atom
r²SCAN+rVV10 gap: 0.891 eV
r²SCAN+rVV10 direct gap: 0.891 eV
gap in the hybrid: 2.732 eV
mean inverse hole mass: 0.79 per electron mass
mean inverse electron mass: 0.70 per electron mass

Polymorph S6, which is taken as one ordered structure:
volume: 21.51 Å³/atom
r²SCAN+rVV10 gap: 0.813 eV
r²SCAN+rVV10 direct gap: 0.813 eV
gap in the hybrid: 2.648 eV
mean inverse hole mass: 0.79 per electron mass
mean inverse electron mass: 1.20 per electron mass

Polymorph S7, which is taken as one ordered structure:
volume: 21.51 Å³/atom
r²SCAN+rVV10 gap: 0.775 eV
r²SCAN+rVV10 direct gap: 0.776 eV
gap in the hybrid: 2.609 eV
mean inverse hole mass: 0.80 per electron mass
mean inverse electron mass: 1.33 per electron mass

Polymorph S9, which is taken as one ordered structure:
volume: 22.23 Å³/atom
r²SCAN+rVV10 gap: 0.610 eV
r²SCAN+rVV10 direct gap: 0.610 eV
gap in the hybrid: 2.438 eV
mean inverse hole mass: 0.85 per electron mass
mean inverse electron mass: 1.71 per electron mass

Polymorph S5, which is taken as one ordered structure:
volume: 22.32 Å³/atom
r²SCAN+rVV10 gap: 1.142 eV
r²SCAN+rVV10 direct gap: 1.142 eV
gap in the hybrid: 3.006 eV
mean inverse hole mass: 0.85 per electron mass
mean inverse electron mass: 0.85 per electron mass

Polymorph S8, which is taken as one ordered structure:
volume: 22.14 Å³/atom
r²SCAN+rVV10 gap: 1.148 eV
r²SCAN+rVV10 direct gap: 1.148 eV
gap in the hybrid: 3.009 eV
mean inverse hole mass: 0.80 per electron mass
mean inverse electron mass: 0.87 per electron mass

Polymorph S51 at 100 K, from its state S51 alone, its lowest in free energy:
volume: 24.61 Å³/atom
r²SCAN+rVV10 gap: 1.502 eV
r²SCAN+rVV10 direct gap: 1.502 eV
gap in the hybrid: 3.394 eV
mean inverse hole mass: 0.29 per electron mass
mean inverse electron mass: 1.07 per electron mass

Polymorph S51 at 200 K, from its state S51 alone, its lowest in free energy:
volume: 24.61 Å³/atom
r²SCAN+rVV10 gap: 1.502 eV
r²SCAN+rVV10 direct gap: 1.502 eV
gap in the hybrid: 3.394 eV
mean inverse hole mass: 0.29 per electron mass
mean inverse electron mass: 1.07 per electron mass

Polymorph S51 at 300 K, from its state S51 alone, its lowest in free energy:
volume: 24.61 Å³/atom
r²SCAN+rVV10 gap: 1.502 eV
r²SCAN+rVV10 direct gap: 1.502 eV
gap in the hybrid: 3.394 eV
mean inverse hole mass: 0.29 per electron mass
mean inverse electron mass: 1.07 per electron mass

Polymorph S51 at 450 K, from its state S51 alone, its lowest in free energy:
volume: 24.61 Å³/atom
r²SCAN+rVV10 gap: 1.502 eV
r²SCAN+rVV10 direct gap: 1.502 eV
gap in the hybrid: 3.394 eV
mean inverse hole mass: 0.29 per electron mass
mean inverse electron mass: 1.07 per electron mass

Polymorph S51 at 600 K, from its state S51 alone, its lowest in free energy:
volume: 24.61 Å³/atom
r²SCAN+rVV10 gap: 1.502 eV
r²SCAN+rVV10 direct gap: 1.502 eV
gap in the hybrid: 3.394 eV
mean inverse hole mass: 0.29 per electron mass
mean inverse electron mass: 1.07 per electron mass

Polymorph S51 at 750 K, from its state S51 alone, its lowest in free energy:
volume: 24.61 Å³/atom
r²SCAN+rVV10 gap: 1.502 eV
r²SCAN+rVV10 direct gap: 1.502 eV
gap in the hybrid: 3.394 eV
mean inverse hole mass: 0.29 per electron mass
mean inverse electron mass: 1.07 per electron mass

Polymorph S51 at 900 K, from its state S51 alone, its lowest in free energy:
volume: 24.61 Å³/atom
r²SCAN+rVV10 gap: 1.502 eV
r²SCAN+rVV10 direct gap: 1.502 eV
gap in the hybrid: 3.394 eV
mean inverse hole mass: 0.29 per electron mass
mean inverse electron mass: 1.07 per electron mass

Polymorph S51 at 1050 K, from its state S62 alone, its lowest in free energy:
volume: 24.71 Å³/atom
r²SCAN+rVV10 gap: 1.455 eV
r²SCAN+rVV10 direct gap: 1.455 eV
gap in the hybrid: 3.340 eV
mean inverse hole mass: 0.45 per electron mass
mean inverse electron mass: 1.07 per electron mass

Polymorph S51 at 1200 K, from its state S62 alone, its lowest in free energy:
volume: 24.71 Å³/atom
r²SCAN+rVV10 gap: 1.455 eV
r²SCAN+rVV10 direct gap: 1.455 eV
gap in the hybrid: 3.340 eV
mean inverse hole mass: 0.45 per electron mass
mean inverse electron mass: 1.07 per electron mass

Polymorph S51 at 1500 K, from its state S62 alone, its lowest in free energy:
volume: 24.71 Å³/atom
r²SCAN+rVV10 gap: 1.455 eV
r²SCAN+rVV10 direct gap: 1.455 eV
gap in the hybrid: 3.340 eV
mean inverse hole mass: 0.45 per electron mass
mean inverse electron mass: 1.07 per electron mass

Polymorph S51 at 1800 K, from its state S62 alone, its lowest in free energy:
volume: 24.71 Å³/atom
r²SCAN+rVV10 gap: 1.455 eV
r²SCAN+rVV10 direct gap: 1.455 eV
gap in the hybrid: 3.340 eV
mean inverse hole mass: 0.45 per electron mass
mean inverse electron mass: 1.07 per electron mass

Polymorph S63, which is taken as one ordered structure:
volume: 24.27 Å³/atom
r²SCAN+rVV10 gap: 1.468 eV
r²SCAN+rVV10 direct gap: 1.468 eV
gap in the hybrid: 3.355 eV
mean inverse hole mass: 0.41 per electron mass
mean inverse electron mass: 1.04 per electron mass

Polymorph S69, which is taken as one ordered structure:
volume: 24.53 Å³/atom
r²SCAN+rVV10 gap: 1.455 eV
r²SCAN+rVV10 direct gap: 1.455 eV
gap in the hybrid: 3.342 eV
mean inverse hole mass: 0.45 per electron mass
mean inverse electron mass: 1.04 per electron mass

Polymorph S112, which is taken as one ordered structure:
volume: 25.52 Å³/atom
r²SCAN+rVV10 gap: 1.559 eV
r²SCAN+rVV10 direct gap: 1.559 eV
gap in the hybrid: 3.457 eV
mean inverse hole mass: 0.16 per electron mass
mean inverse electron mass: 1.05 per electron mass

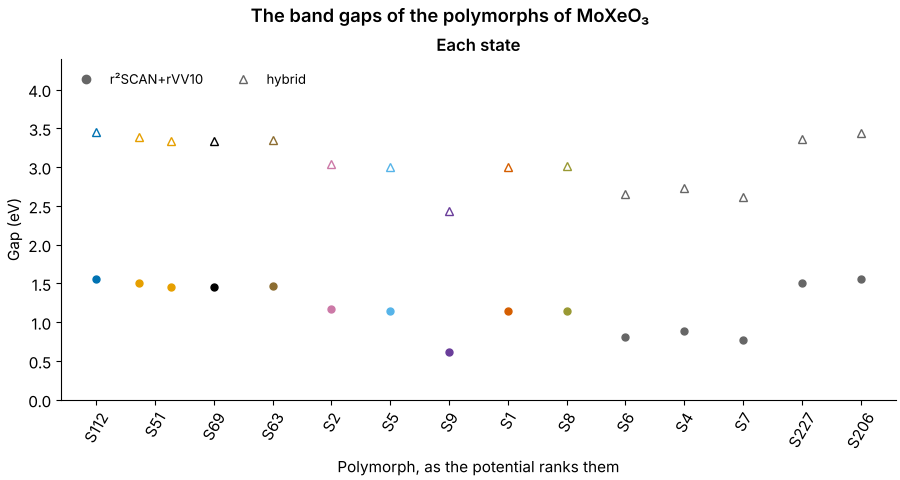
The gaps of each polymorph's states that have DFT, with the hybrid's as triangles; in r²SCAN+rVV10 S112 has 1.56 eV.

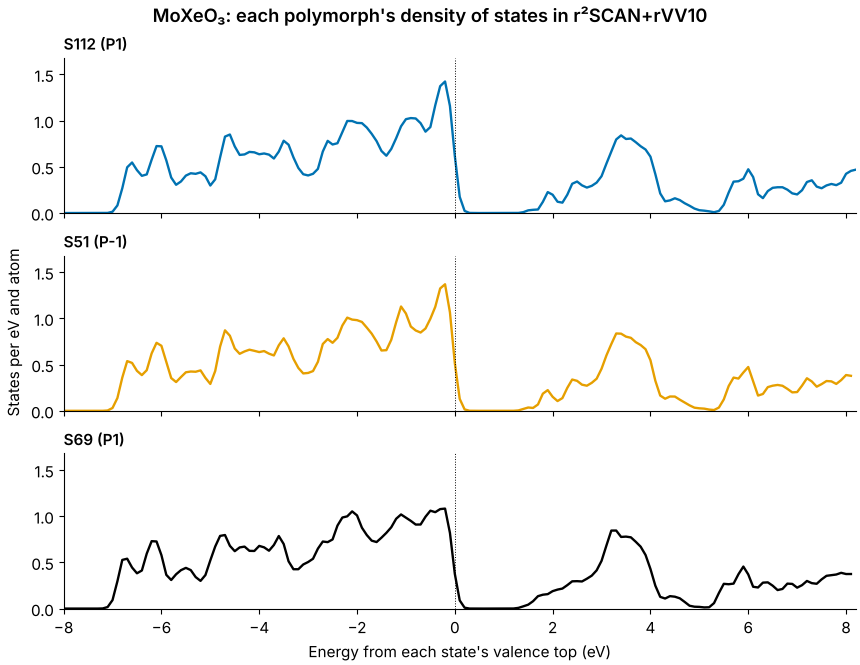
The density of states of S112, S51 and S69, the lowest 3 polymorphs in the potential at 300 K that have DFT. Each state's valence top is put at 0, and each is smeared by 0.1 eV.
